# Inelastic neutron scattering: LiPa2Cr6CuO24, polymorph S134

The nominal charges in LiPa2Cr6CuO24 are Li +1, Pa +5, Cr +6, Cu +1 and O -2.

The potential here is PET-OMat (pet-omat-s v1.0.0), an open one that learned PBE and covers these elements. It has no spin–orbit coupling, and no bar covers that. Pa is given a mass of 231.04, and the heat and damage of radioactive decay are left out.

A neutron that creates a phonon loses that phonon's energy, so the scattering at each momentum transfer Q maps the spectrum. For one mode of angular frequency ω and eigenvector e, the strength is |Σ b·exp(−Q·U·Q/2)·(Q·e)/√m|²·(n + 1)·ħ/(2ω). Σ runs over the primitive cell's N atoms, b is the natural element's coherent scattering length in pymatgen's table, U the atom's mean square displacement, m its mass and n the mode's occupation. The dynamical matrix is taken at Q with the atoms' positions in its phases, so e already holds the phase factor through which the atoms interfere. S(Q, E) is the sum of the strengths in an energy bin, averaged over the directions of Q, and divided by N and by the bin's width. Modes under 0.1 THz are left out.

## Polymorph S134

The phonons are PET-OMat's, from a supercell of 306 atoms. In each of 40 shells of Q, 0.25 1/Å thick, 100 vectors were drawn at random. The table gives S(Q, E) in thousandths of fm² per meV and atom, averaged over ranges of Q in 1/Å. Empty rows are skipped. Below the optical modes the scattering comes from few of the vectors, and is the least sure. Warming fills the low modes, but its thermal factor also weakens every one-phonon line, so the warm spectrum can lie under the cold one at high energies.

| Energy (meV) | 20 K, Q 0 to 2 | 20 K, Q 2 to 4 | 20 K, Q 4 to 6 | 20 K, Q 6 to 8 | 20 K, Q 8 to 10 | 300 K, Q 2 to 10 |
| --- | --- | --- | --- | --- | --- | --- |
| 0.0 to 2.6 | 13.4 | 65.5 | 190.2 | 254.1 | 357.8 | 580.9 |
| 2.6 to 5.3 | 4.5 | 38.0 | 102.6 | 165.6 | 228.8 | 252.8 |
| 5.3 to 7.9 | 4.7 | 57.7 | 151.6 | 240.2 | 338.5 | 260.8 |
| 7.9 to 10.5 | 3.7 | 53.9 | 138.1 | 220.4 | 318.5 | 188.7 |
| 10.5 to 13.1 | 3.2 | 41.0 | 105.2 | 171.0 | 230.5 | 112.7 |
| 13.1 to 15.8 | 2.8 | 32.1 | 86.4 | 134.4 | 187.5 | 79.5 |
| 15.8 to 18.4 | 3.1 | 29.7 | 73.9 | 118.9 | 173.1 | 65.2 |
| 18.4 to 21.0 | 3.4 | 29.6 | 75.8 | 123.3 | 169.6 | 58.7 |
| 21.0 to 23.6 | 3.2 | 24.2 | 62.0 | 97.7 | 134.2 | 45.1 |
| 23.6 to 26.3 | 2.0 | 13.4 | 35.7 | 56.0 | 80.3 | 24.6 |
| 26.3 to 28.9 | 1.8 | 12.0 | 29.0 | 50.3 | 64.8 | 20.3 |
| 28.9 to 31.5 | 1.1 | 7.1 | 18.4 | 29.5 | 41.1 | 11.6 |
| 31.5 to 34.1 | 0.2 | 1.4 | 4.0 | 5.3 | 8.0 | 2.2 |
| 34.1 to 36.8 | 0.8 | 5.4 | 14.2 | 22.6 | 30.1 | 7.7 |
| 36.8 to 39.4 | 2.5 | 16.3 | 41.0 | 68.9 | 92.8 | 21.9 |
| 39.4 to 42.0 | 3.3 | 18.4 | 44.7 | 75.7 | 103.6 | 23.7 |
| 42.0 to 44.6 | 3.1 | 16.1 | 41.6 | 67.5 | 93.9 | 20.6 |
| 44.6 to 47.3 | 3.4 | 15.2 | 40.2 | 66.3 | 91.4 | 19.5 |
| 47.3 to 49.9 | 2.0 | 9.6 | 24.4 | 39.3 | 55.7 | 12.7 |
| 49.9 to 52.5 | 0.6 | 2.8 | 7.9 | 12.5 | 18.4 | 4.1 |
| 52.5 to 55.2 | 0.3 | 1.3 | 3.3 | 5.6 | 8.1 | 1.9 |
| 76.2 to 78.8 | 0.1 | 1.4 | 2.9 | 5.5 | 7.4 | 1.8 |
| 81.4 to 84.0 | 0.1 | 1.0 | 2.3 | 4.7 | 5.7 | 1.5 |
| 84.0 to 86.7 | 0.2 | 1.6 | 3.9 | 6.9 | 9.4 | 2.1 |
| 86.7 to 89.3 | 0.2 | 1.8 | 3.8 | 7.7 | 9.8 | 2.3 |
| 89.3 to 91.9 | 0.2 | 1.5 | 3.8 | 6.5 | 9.2 | 2.1 |
| 91.9 to 94.5 | 0.3 | 1.5 | 3.4 | 6.5 | 9.2 | 2.1 |
| 94.5 to 97.2 | 0.2 | 1.4 | 3.2 | 5.4 | 7.7 | 1.8 |
| 97.2 to 99.8 | 0.3 | 2.0 | 4.3 | 7.4 | 10.4 | 2.6 |
| 99.8 to 102.4 | 0.4 | 1.7 | 3.5 | 6.8 | 9.2 | 2.1 |
| 102.4 to 105.1 | 0.3 | 1.2 | 3.0 | 5.7 | 7.5 | 1.5 |
| 105.1 to 107.7 | 0.3 | 1.3 | 2.9 | 5.3 | 7.6 | 1.7 |
| 107.7 to 110.3 | 0.3 | 1.4 | 3.1 | 5.8 | 8.2 | 1.7 |
| 110.3 to 112.9 | 0.4 | 2.1 | 4.4 | 8.1 | 10.3 | 2.1 |
| 112.9 to 115.6 | 0.0 | 0.2 | 0.4 | 0.8 | 1.0 | 0.2 |
| 115.6 to 118.2 | 0.3 | 1.9 | 3.9 | 7.4 | 9.4 | 1.8 |
| 118.2 to 120.8 | 0.3 | 1.8 | 3.5 | 7.3 | 9.4 | 2.1 |
| 120.8 to 123.4 | 0.2 | 1.4 | 2.9 | 5.7 | 7.7 | 1.7 |
| 123.4 to 126.1 | 0.2 | 1.0 | 2.1 | 4.1 | 5.0 | 1.2 |
| 126.1 to 128.7 | 0.2 | 1.8 | 3.5 | 6.9 | 8.5 | 1.7 |
| 128.7 to 131.3 | 0.0 | 0.2 | 0.4 | 0.8 | 0.8 | 0.2 |

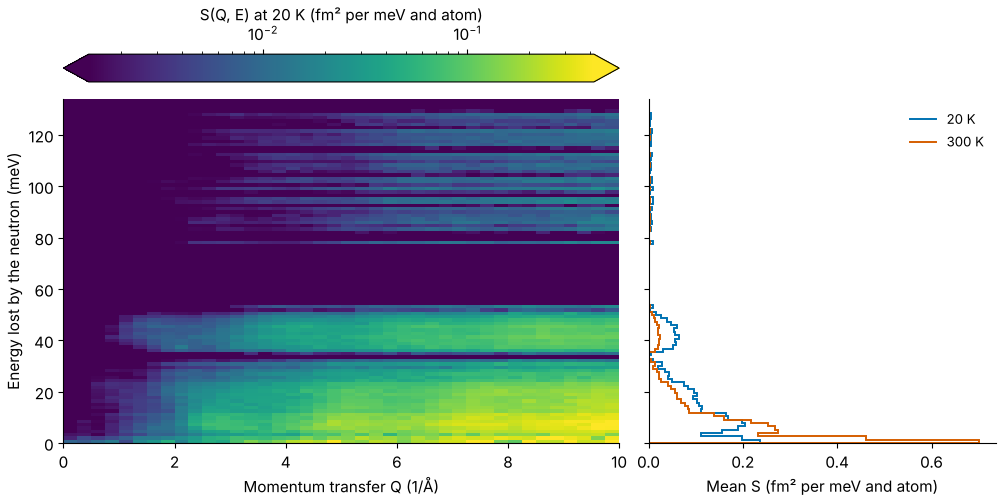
The coherent one-phonon scattering by a powder of S134 at 20 K (left, on a logarithmic scale), and its mean over Q from 2 to 10 1/Å at two temperatures (right). The speckle comes from sampling 100 vectors in each shell of Q.

These are the peaks of the mean spectrum at 20 K. A peak is a bin, 1.31 meV wide, that stands over three combined standard errors above the dip between it and any higher one. The search starts after the first bin that lies wholly above 0.1 THz, and at most the ten highest are listed.

| Energy (meV) | THz | S (fm² per meV and atom) | Standard error of S over ten batches of directions |
| --- | --- | --- | --- |
| 7.2 | 1.75 | 0.2037 | ±0.0038 |
| 19.0 | 4.60 | 0.1018 | ±0.0008 |
| 30.9 | 7.46 | 0.0284 | ±0.0007 |
| 41.4 | 10.00 | 0.0648 | ±0.0008 |
| 45.3 | 10.95 | 0.0598 | ±0.0008 |
| 53.2 | 12.86 | 0.0091 | ±0.0002 |
| 78.1 | 18.89 | 0.0086 | ±0.0003 |
| 86.0 | 20.80 | 0.0075 | ±0.0002 |
| 93.9 | 22.70 | 0.0091 | ±0.0001 |
| 99.1 | 23.97 | 0.0095 | ±0.0002 |

## Limits

As a test, six supercells were drawn from the harmonic phonons' own distribution of displacements, with zero-point motion. This is the rms force that the harmonic constants miss in them, as a share of the whole, at the first of 100, 300 and 600 K where it passes 40%. A large share need not shift an element's mean frequency much.

| T (K) | All atoms of S134 | Li | O | Cr | Cu | Pa |
| --- | --- | --- | --- | --- | --- | --- |
| 300 | 59% | 81% | 63% | 30% | 97% | 35% |

The bars cover the sampling alone. Incoherent scattering, absorption, scattering by several phonons and the modes' widths are left out, as is which Q and E an instrument can reach. For these phonons DFT's structure of S134 was relaxed afresh in PET-OMat, which changed it by 23.5% in volume and up to 0.99 Å in an atom's place. The phonons are those of the result, which can differ from the search's structure too. With the force constants interpolated between the supercell's own wave vectors, S134 has imaginary modes down to 0.41i THz, which are left out of any sum that meets them. At q = (1/5, −1/5, 0) in the conventional cell's reciprocal axes, interpolation gives 0.41i THz, and a supercell that holds that wave vector gives 0.50 THz. So that mode is an artefact of the interpolation. False softness tends to overstate the atoms' thermal motion, and makes other values that hang on the lowest modes less sure. In S134 59% of the rms force at 300 K isn't harmonic, so its values at that temperature and above are rough. No separate long-range electric term is added to the phonons, so the splitting of longitudinal from transverse optical modes is missing at Γ and rough near it.
